# Photoelasticity: SmMgScInF11, polymorph F1

The nominal charges in SmMgScInF11 are Sm +3, Mg +2, Sc +3, In +3 and F -1.

The state of this polymorph that was run is F1-1.

The modes are from r²SCAN+rVV10, and the response to a field from r²SCAN, in our DFT code. The log of the vibrations tells of the 4f electrons.

A strain changes the refractive indices. The photoelastic tensor p is the slope of the inverse of ε∞ against the strain.

The relaxed cell was strained in each of the six ways, in both senses, with the atoms held at their fractional places. The stress in GPa, positive in tension, and the forces in eV/Å are from r²SCAN+rVV10 on a mesh of 4×3×2 k-points. ε∞ is from r²SCAN on a mesh of 3×2×2. Shears are engineering strains, and tensors are listed as xx, yy, zz, yz, xz and xy. Our DFT code returned:

```
strain xx +1%
stress 1.9201 0.8778 0.6421 0.0000 -0.1832 0.0000
ε∞ 2.300844 2.318613 2.344897 0.000000 0.002975 0.000000
F1 0.00029 0.00628 0.01329
F2 0.01443 -0.01534 -0.01590
F3 0.00512 0.02063 0.01528
F4 -0.00029 -0.00628 -0.01329
F5 -0.01404 0.00410 0.01245
F6 -0.00511 0.02063 -0.01528
F7 -0.00877 0.01091 -0.02070
F8 0.02717 -0.03240 0.00235
F9 -0.00877 -0.01091 -0.02070
F10 0.00511 -0.02063 0.01528
F11 0.01404 -0.00410 -0.01245
F12 0.12901 0.01417 0.02732
F13 0.02123 0.00073 -0.01011
F14 0.00425 -0.02771 -0.01525
F15 -0.12901 0.01417 -0.02732
F16 -0.01969 -0.00110 0.01707
F17 -0.02123 -0.00073 0.01011
F18 0.02357 0.02250 -0.00476
F19 -0.02357 0.02250 0.00476
F20 -0.00425 0.02771 0.01525
F21 -0.01444 -0.01534 0.01590
F22 -0.01404 -0.00409 0.01245
F23 0.00029 -0.00628 0.01329
F24 0.01444 0.01534 -0.01590
F25 0.00877 0.01091 0.02070
F26 -0.00029 0.00628 -0.01329
F27 0.01970 -0.00111 -0.01707
F28 0.02717 0.03242 0.00235
F29 -0.02717 0.03240 -0.00235
F30 0.00877 -0.01091 0.02070
F31 -0.00512 -0.02063 -0.01528
F32 -0.02717 -0.03242 -0.00235
F33 -0.01970 0.00111 0.01707
F34 0.12901 -0.01417 0.02732
F35 0.00425 0.02771 -0.01525
F36 0.02123 -0.00074 -0.01011
F37 -0.12901 -0.01417 -0.02732
F38 0.01404 0.00409 -0.01245
F39 -0.00425 -0.02771 0.01525
F40 0.02357 -0.02250 -0.00476
F41 -0.02357 -0.02250 0.00476
F42 -0.02123 0.00074 0.01011
F43 -0.01443 0.01534 0.01590
F44 0.01969 0.00110 -0.01707
Mg1 0.00000 0.00000 0.00000
Mg2 0.00000 0.00271 0.00000
Mg3 0.00000 0.00000 0.00000
Mg4 0.00000 -0.00271 0.00000
Sc1 -0.02542 0.03148 0.05866
Sc2 0.02542 0.03147 -0.05866
Sc3 -0.02542 -0.03147 0.05866
Sc4 0.02542 -0.03148 -0.05866
In1 -0.00944 -0.01223 0.02065
In2 0.00944 0.01223 -0.02065
In3 -0.00944 0.01222 0.02066
In4 0.00944 -0.01222 -0.02066
Sm1 -0.02808 0.01262 -0.00061
Sm2 0.02808 0.01262 0.00061
Sm3 -0.02808 -0.01262 -0.00061
Sm4 0.02808 -0.01262 0.00061

strain xx -1%
stress -2.0920 -0.9460 -0.6983 0.0000 0.1995 0.0000
ε∞ 2.304835 2.323536 2.354038 0.000000 0.002561 0.000000
F1 0.00139 -0.00685 -0.01008
F2 -0.00809 0.01592 0.01635
F3 -0.01513 -0.01581 -0.01540
F4 -0.00139 0.00685 0.01008
F5 0.01243 -0.00025 -0.01490
F6 0.01513 -0.01580 0.01540
F7 0.01062 -0.01096 0.02530
F8 -0.03366 0.03933 -0.00154
F9 0.01062 0.01096 0.02530
F10 -0.01513 0.01580 -0.01540
F11 -0.01243 0.00025 0.01490
F12 -0.14077 -0.01637 -0.03174
F13 -0.02475 -0.00374 0.01115
F14 -0.00551 0.03322 0.01739
F15 0.14076 -0.01637 0.03174
F16 0.01832 -0.00309 -0.01839
F17 0.02475 0.00374 -0.01115
F18 -0.02266 -0.02187 0.00630
F19 0.02266 -0.02187 -0.00630
F20 0.00551 -0.03322 -0.01739
F21 0.00809 0.01592 -0.01635
F22 0.01244 0.00025 -0.01490
F23 0.00140 0.00685 -0.01008
F24 -0.00809 -0.01592 0.01635
F25 -0.01062 -0.01096 -0.02530
F26 -0.00140 -0.00685 0.01008
F27 -0.01832 -0.00308 0.01839
F28 -0.03365 -0.03934 -0.00154
F29 0.03366 -0.03933 0.00154
F30 -0.01062 0.01096 -0.02530
F31 0.01513 0.01581 0.01540
F32 0.03365 0.03934 0.00154
F33 0.01832 0.00308 -0.01839
F34 -0.14076 0.01637 -0.03174
F35 -0.00551 -0.03321 0.01739
F36 -0.02474 0.00374 0.01115
F37 0.14077 0.01637 0.03174
F38 -0.01244 -0.00025 0.01490
F39 0.00551 0.03321 -0.01739
F40 -0.02266 0.02187 0.00630
F41 0.02266 0.02187 -0.00630
F42 0.02474 -0.00374 -0.01115
F43 0.00809 -0.01592 -0.01635
F44 -0.01832 0.00309 0.01839
Mg1 0.00000 0.00000 0.00000
Mg2 0.00000 -0.00299 0.00000
Mg3 0.00000 0.00000 0.00000
Mg4 0.00000 0.00299 0.00000
Sc1 0.02520 -0.03494 -0.06383
Sc2 -0.02520 -0.03494 0.06382
Sc3 0.02520 0.03494 -0.06382
Sc4 -0.02520 0.03494 0.06383
In1 0.01499 0.00775 -0.02084
In2 -0.01499 -0.00775 0.02084
In3 0.01500 -0.00774 -0.02084
In4 -0.01500 0.00774 0.02084
Sm1 0.03943 -0.01690 0.00227
Sm2 -0.03943 -0.01691 -0.00227
Sm3 0.03943 0.01691 0.00227
Sm4 -0.03943 0.01690 -0.00227

strain yy +1%
stress 0.8731 2.1817 0.3823 0.0000 -0.1407 0.0000
ε∞ 2.300900 2.318078 2.345603 0.000000 0.002134 0.000000
F1 0.00640 -0.00138 0.01047
F2 -0.00253 0.00185 -0.01425
F3 0.00983 0.05258 0.00622
F4 -0.00640 0.00138 -0.01047
F5 0.00056 0.06176 0.01195
F6 -0.00982 0.05258 -0.00622
F7 -0.00284 -0.00286 -0.01175
F8 0.03328 -0.08284 0.01104
F9 -0.00284 0.00286 -0.01175
F10 0.00982 -0.05258 0.00622
F11 -0.00056 -0.06176 -0.01195
F12 0.01959 0.00016 0.00973
F13 0.01775 -0.05732 -0.01114
F14 0.01787 0.05834 -0.02289
F15 -0.01959 0.00016 -0.00973
F16 0.02961 0.03118 0.02343
F17 -0.01775 0.05732 0.01114
F18 0.00554 0.02473 -0.04871
F19 -0.00554 0.02473 0.04871
F20 -0.01787 -0.05834 0.02289
F21 0.00252 0.00185 0.01425
F22 0.00056 -0.06176 0.01195
F23 0.00639 0.00138 0.01047
F24 -0.00252 -0.00185 -0.01425
F25 0.00284 -0.00286 0.01175
F26 -0.00639 -0.00138 -0.01047
F27 -0.02961 0.03117 -0.02343
F28 0.03328 0.08285 0.01104
F29 -0.03328 0.08284 -0.01104
F30 0.00284 0.00286 0.01175
F31 -0.00983 -0.05258 -0.00622
F32 -0.03328 -0.08285 -0.01104
F33 0.02961 -0.03117 0.02343
F34 0.01959 -0.00016 0.00973
F35 0.01787 -0.05835 -0.02288
F36 0.01774 0.05732 -0.01114
F37 -0.01959 -0.00016 -0.00973
F38 -0.00056 0.06176 -0.01195
F39 -0.01787 0.05835 0.02288
F40 0.00554 -0.02473 -0.04871
F41 -0.00554 -0.02473 0.04871
F42 -0.01774 -0.05732 0.01114
F43 0.00253 -0.00185 0.01425
F44 -0.02961 -0.03118 -0.02343
Mg1 0.00000 0.00000 0.00000
Mg2 0.00000 0.01714 0.00000
Mg3 0.00000 0.00000 0.00000
Mg4 0.00000 -0.01714 0.00000
Sc1 0.02342 0.00528 -0.03926
Sc2 -0.02341 0.00528 0.03927
Sc3 0.02341 -0.00528 -0.03927
Sc4 -0.02342 -0.00528 0.03926
In1 0.03399 -0.02900 0.00082
In2 -0.03399 0.02900 -0.00082
In3 0.03398 0.02900 0.00081
In4 -0.03398 -0.02900 -0.00081
Sm1 -0.06839 -0.01192 -0.05569
Sm2 0.06839 -0.01192 0.05569
Sm3 -0.06839 0.01192 -0.05569
Sm4 0.06839 0.01192 0.05569

strain yy -1%
stress -0.9509 -2.4023 -0.4125 0.0000 0.1465 0.0000
ε∞ 2.304756 2.324146 2.353279 0.000000 0.003376 0.000000
F1 -0.00532 0.00140 -0.00723
F2 0.00166 -0.00211 0.01383
F3 -0.01593 -0.06794 -0.00548
F4 0.00532 -0.00140 0.00723
F5 0.00296 -0.07960 -0.01260
F6 0.01593 -0.06794 0.00548
F7 0.00427 0.00363 0.01662
F8 -0.03243 0.08416 -0.01278
F9 0.00427 -0.00363 0.01661
F10 -0.01593 0.06794 -0.00548
F11 -0.00296 0.07960 0.01260
F12 -0.02679 -0.00130 -0.01121
F13 -0.02078 0.07161 0.01166
F14 -0.02104 -0.07338 0.02539
F15 0.02678 -0.00130 0.01121
F16 -0.03650 -0.04067 -0.02582
F17 0.02078 -0.07161 -0.01166
F18 -0.00432 -0.02334 0.05017
F19 0.00432 -0.02334 -0.05017
F20 0.02104 0.07338 -0.02539
F21 -0.00166 -0.00211 -0.01384
F22 0.00297 0.07960 -0.01260
F23 -0.00533 -0.00141 -0.00723
F24 0.00166 0.00211 0.01384
F25 -0.00427 0.00363 -0.01661
F26 0.00533 0.00141 0.00723
F27 0.03651 -0.04067 0.02582
F28 -0.03243 -0.08414 -0.01277
F29 0.03243 -0.08416 0.01278
F30 -0.00427 -0.00363 -0.01662
F31 0.01593 0.06794 0.00548
F32 0.03243 0.08414 0.01277
F33 -0.03651 0.04067 -0.02582
F34 -0.02678 0.00130 -0.01121
F35 -0.02103 0.07338 0.02539
F36 -0.02078 -0.07162 0.01166
F37 0.02679 0.00130 0.01121
F38 -0.00297 -0.07960 0.01260
F39 0.02103 -0.07338 -0.02539
F40 -0.00432 0.02334 0.05017
F41 0.00432 0.02334 -0.05017
F42 0.02078 0.07162 -0.01166
F43 -0.00166 0.00211 -0.01383
F44 0.03650 0.04067 0.02582
Mg1 0.00000 0.00000 0.00000
Mg2 0.00000 -0.02115 0.00000
Mg3 0.00000 0.00000 0.00000
Mg4 0.00000 0.02115 0.00000
Sc1 -0.02661 -0.00512 0.03098
Sc2 0.02662 -0.00513 -0.03099
Sc3 -0.02662 0.00513 0.03099
Sc4 0.02661 0.00512 -0.03098
In1 -0.03228 0.02253 0.00135
In2 0.03228 -0.02253 -0.00135
In3 -0.03229 -0.02253 0.00135
In4 0.03229 0.02253 -0.00135
Sm1 0.08588 0.00561 0.05898
Sm2 -0.08588 0.00561 -0.05898
Sm3 0.08588 -0.00561 0.05898
Sm4 -0.08588 -0.00561 -0.05898

strain zz +1%
stress 0.6371 0.3768 2.8642 0.0000 0.3615 0.0000
ε∞ 2.299864 2.317958 2.351380 0.000000 0.003284 0.000000
F1 0.00605 0.02310 0.05212
F2 -0.02716 0.00523 -0.05896
F3 0.00818 -0.00011 0.01653
F4 -0.00605 -0.02310 -0.05212
F5 -0.00428 -0.01608 0.02599
F6 -0.00820 -0.00010 -0.01652
F7 -0.01982 0.00933 -0.12525
F8 0.00589 -0.00969 0.00958
F9 -0.01982 -0.00933 -0.12525
F10 0.00820 0.00010 0.01652
F11 0.00428 0.01608 -0.02599
F12 0.11979 0.02687 -0.01049
F13 0.01382 0.00084 -0.00945
F14 0.00764 0.00490 -0.01238
F15 -0.11978 0.02687 0.01049
F16 -0.00958 -0.01372 0.00544
F17 -0.01382 -0.00084 0.00945
F18 0.04836 0.05146 -0.07379
F19 -0.04836 0.05146 0.07379
F20 -0.00764 -0.00490 0.01238
F21 0.02716 0.00523 0.05896
F22 -0.00428 0.01607 0.02599
F23 0.00605 -0.02310 0.05212
F24 -0.02716 -0.00523 -0.05896
F25 0.01982 0.00933 0.12525
F26 -0.00605 0.02310 -0.05212
F27 0.00957 -0.01372 -0.00544
F28 0.00588 0.00969 0.00958
F29 -0.00589 0.00969 -0.00958
F30 0.01982 -0.00933 0.12525
F31 -0.00818 0.00011 -0.01653
F32 -0.00588 -0.00969 -0.00958
F33 -0.00957 0.01372 0.00544
F34 0.11978 -0.02687 -0.01049
F35 0.00764 -0.00491 -0.01238
F36 0.01382 -0.00084 -0.00945
F37 -0.11979 -0.02687 0.01049
F38 0.00428 -0.01607 -0.02599
F39 -0.00764 0.00491 0.01238
F40 0.04836 -0.05146 -0.07379
F41 -0.04836 -0.05146 0.07379
F42 -0.01382 0.00084 0.00945
F43 0.02716 -0.00523 0.05896
F44 0.00958 0.01372 -0.00544
Mg1 0.00000 0.00000 0.00000
Mg2 0.00000 -0.02076 0.00000
Mg3 0.00000 0.00000 0.00000
Mg4 0.00000 0.02076 0.00000
Sc1 0.05451 -0.07420 -0.03319
Sc2 -0.05451 -0.07419 0.03319
Sc3 0.05451 0.07419 -0.03319
Sc4 -0.05451 0.07420 0.03319
In1 0.01224 -0.01963 -0.03823
In2 -0.01224 0.01963 0.03823
In3 0.01224 0.01964 -0.03823
In4 -0.01224 -0.01964 0.03823
Sm1 -0.04277 0.02290 0.03051
Sm2 0.04278 0.02290 -0.03051
Sm3 -0.04278 -0.02290 0.03051
Sm4 0.04277 -0.02290 -0.03051

strain zz -1%
stress -0.7038 -0.4184 -3.1323 0.0000 -0.4015 0.0000
ε∞ 2.305799 2.324089 2.347933 0.000000 0.002329 0.000000
F1 -0.00550 -0.02664 -0.05316
F2 0.02234 -0.00623 0.06279
F3 -0.01523 -0.00087 -0.01617
F4 0.00550 0.02664 0.05316
F5 0.00654 0.01499 -0.02780
F6 0.01521 -0.00087 0.01617
F7 0.02452 -0.01023 0.14328
F8 -0.00605 0.01222 -0.00983
F9 0.02452 0.01024 0.14327
F10 -0.01521 0.00087 -0.01617
F11 -0.00654 -0.01499 0.02780
F12 -0.13756 -0.03029 0.01790
F13 -0.01529 -0.00107 0.01004
F14 -0.00891 -0.00456 0.01269
F15 0.13755 -0.03029 -0.01790
F16 0.00736 0.00981 -0.00565
F17 0.01529 0.00107 -0.01004
F18 -0.05270 -0.05800 0.08227
F19 0.05270 -0.05799 -0.08227
F20 0.00891 0.00456 -0.01269
F21 -0.02234 -0.00622 -0.06279
F22 0.00653 -0.01500 -0.02780
F23 -0.00550 0.02664 -0.05317
F24 0.02234 0.00622 0.06279
F25 -0.02452 -0.01024 -0.14327
F26 0.00550 -0.02664 0.05317
F27 -0.00736 0.00981 0.00565
F28 -0.00606 -0.01222 -0.00984
F29 0.00605 -0.01222 0.00983
F30 -0.02452 0.01023 -0.14328
F31 0.01523 0.00087 0.01617
F32 0.00606 0.01222 0.00984
F33 0.00736 -0.00981 -0.00565
F34 -0.13755 0.03029 0.01790
F35 -0.00890 0.00456 0.01268
F36 -0.01529 0.00107 0.01004
F37 0.13756 0.03029 -0.01790
F38 -0.00653 0.01500 0.02780
F39 0.00890 -0.00456 -0.01268
F40 -0.05270 0.05799 0.08227
F41 0.05270 0.05800 -0.08227
F42 0.01529 -0.00107 -0.01004
F43 -0.02234 0.00623 -0.06279
F44 -0.00736 -0.00981 0.00565
Mg1 0.00000 0.00000 0.00000
Mg2 0.00000 0.02230 0.00000
Mg3 0.00000 0.00000 0.00000
Mg4 0.00000 -0.02230 0.00000
Sc1 -0.06688 0.08350 0.03600
Sc2 0.06687 0.08350 -0.03599
Sc3 -0.06687 -0.08350 0.03599
Sc4 0.06688 -0.08350 -0.03600
In1 -0.00846 0.01980 0.04511
In2 0.00846 -0.01980 -0.04511
In3 -0.00846 -0.01980 0.04511
In4 0.00846 0.01980 -0.04511
Sm1 0.06124 -0.02819 -0.03202
Sm2 -0.06123 -0.02819 0.03202
Sm3 0.06123 0.02819 -0.03202
Sm4 -0.06124 0.02819 0.03202

strain yz +2%
stress -0.0146 -0.0073 -0.0193 0.6333 -0.0018 -0.1344
ε∞ 2.303008 2.321194 2.349595 0.008686 0.002792 0.002378
F1 0.01318 0.00030 0.02076
F2 0.01385 -0.02626 0.00456
F3 -0.00817 0.00710 -0.02037
F4 -0.01318 -0.00030 -0.02076
F5 -0.02231 0.02269 -0.03880
F6 -0.00227 -0.00886 -0.02108
F7 0.01709 0.00285 0.00655
F8 0.00088 0.02572 0.00390
F9 -0.01716 0.00202 -0.00608
F10 0.00227 0.00886 0.02108
F11 0.02231 -0.02269 0.03880
F12 0.00480 0.02213 0.03784
F13 0.00579 0.00210 0.02237
F14 0.03424 -0.01878 0.02572
F15 0.01007 -0.02224 0.04109
F16 0.00226 0.02407 -0.02541
F17 -0.00579 -0.00210 -0.02237
F18 0.03004 -0.04178 0.07805
F19 0.02798 0.04219 0.07019
F20 -0.03424 0.01878 -0.02572
F21 0.01639 0.02557 0.00546
F22 0.02722 0.02426 0.03544
F23 -0.01100 0.00118 -0.01534
F24 -0.01639 -0.02557 -0.00546
F25 0.01716 -0.00202 0.00608
F26 0.01100 -0.00118 0.01534
F27 0.00325 -0.02711 -0.02503
F28 0.00073 0.02552 -0.00577
F29 -0.00088 -0.02572 -0.00390
F30 -0.01709 -0.00285 -0.00655
F31 0.00817 -0.00710 0.02037
F32 -0.00073 -0.02552 0.00577
F33 -0.00325 0.02711 0.02503
F34 -0.01007 0.02224 -0.04109
F35 -0.03658 -0.01684 -0.02333
F36 -0.00508 0.00334 -0.02397
F37 -0.00480 -0.02213 -0.03784
F38 -0.02722 -0.02426 -0.03544
F39 0.03658 0.01684 0.02333
F40 -0.02798 -0.04219 -0.07019
F41 -0.03004 0.04178 -0.07805
F42 0.00508 -0.00334 0.02397
F43 -0.01385 0.02626 -0.00456
F44 -0.00226 -0.02407 0.02541
Mg1 0.00000 0.00000 0.00000
Mg2 -0.01667 -0.00159 0.00213
Mg3 0.00000 0.00000 0.00000
Mg4 0.01667 0.00159 -0.00213
Sc1 -0.04296 -0.04453 -0.11391
Sc2 -0.03557 0.04465 -0.11470
Sc3 0.03557 -0.04465 0.11470
Sc4 0.04296 0.04453 0.11391
In1 0.04072 -0.00252 -0.06275
In2 -0.04072 0.00252 0.06275
In3 -0.03350 -0.00326 0.06366
In4 0.03350 0.00326 -0.06366
Sm1 0.02666 -0.06557 0.05799
Sm2 0.02296 0.06531 0.05450
Sm3 -0.02296 -0.06531 -0.05450
Sm4 -0.02666 0.06557 -0.05799

strain yz -2%
stress -0.0146 -0.0074 -0.0192 -0.6333 -0.0018 0.1344
ε∞ 2.303013 2.321197 2.349594 -0.008681 0.002784 -0.002322
F1 -0.01099 -0.00119 -0.01533
F2 -0.01639 0.02556 -0.00547
F3 0.00226 -0.00887 0.02108
F4 0.01099 0.00119 0.01533
F5 0.02722 -0.02427 0.03544
F6 0.00815 0.00711 0.02037
F7 -0.01716 -0.00201 -0.00609
F8 0.00073 -0.02552 -0.00577
F9 0.01709 -0.00284 0.00654
F10 -0.00815 -0.00711 -0.02037
F11 -0.02722 0.02427 -0.03544
F12 -0.01007 -0.02224 -0.04109
F13 -0.00509 -0.00333 -0.02397
F14 -0.03658 0.01684 -0.02333
F15 -0.00480 0.02213 -0.03784
F16 -0.00325 -0.02711 0.02503
F17 0.00509 0.00333 0.02397
F18 -0.02797 0.04219 -0.07019
F19 -0.03004 -0.04178 -0.07805
F20 0.03658 -0.01684 0.02333
F21 -0.01385 -0.02625 -0.00455
F22 -0.02232 -0.02269 -0.03881
F23 0.01318 -0.00030 0.02077
F24 0.01385 0.02625 0.00455
F25 -0.01709 0.00284 -0.00654
F26 -0.01318 0.00030 -0.02077
F27 -0.00225 0.02407 0.02541
F28 0.00087 -0.02572 0.00390
F29 -0.00073 0.02552 0.00577
F30 0.01716 0.00201 0.00609
F31 -0.00226 0.00887 -0.02108
F32 -0.00087 0.02572 -0.00390
F33 0.00225 -0.02407 -0.02541
F34 0.00480 -0.02213 0.03784
F35 0.03424 0.01877 0.02572
F36 0.00579 -0.00209 0.02237
F37 0.01007 0.02224 0.04109
F38 0.02232 0.02269 0.03881
F39 -0.03424 -0.01877 -0.02572
F40 0.03004 0.04178 0.07805
F41 0.02797 -0.04219 0.07019
F42 -0.00579 0.00209 -0.02237
F43 0.01639 -0.02556 0.00547
F44 0.00325 0.02711 -0.02503
Mg1 0.00000 0.00000 0.00000
Mg2 0.01667 -0.00158 -0.00213
Mg3 0.00000 0.00000 0.00000
Mg4 -0.01667 0.00158 0.00213
Sc1 0.03557 0.04464 0.11469
Sc2 0.04296 -0.04453 0.11391
Sc3 -0.04296 0.04453 -0.11391
Sc4 -0.03557 -0.04464 -0.11469
In1 -0.03350 0.00326 0.06365
In2 0.03350 -0.00326 -0.06365
In3 0.04071 0.00253 -0.06275
In4 -0.04071 -0.00253 0.06275
Sm1 -0.02295 0.06531 -0.05450
Sm2 -0.02666 -0.06557 -0.05799
Sm3 0.02666 0.06557 0.05799
Sm4 0.02295 -0.06531 0.05450

strain xz +2%
stress -0.4276 -0.3052 0.7155 0.0000 1.0206 0.0000
ε∞ 2.303891 2.319884 2.352176 0.000000 0.005980 0.000000
F1 0.01175 0.01377 0.02526
F2 -0.06297 0.01227 -0.04144
F3 0.02901 -0.00989 0.00377
F4 -0.01175 -0.01377 -0.02526
F5 0.01130 -0.02405 -0.02051
F6 -0.02903 -0.00988 -0.00377
F7 -0.00144 0.01645 -0.03982
F8 -0.00440 0.01115 0.00741
F9 -0.00144 -0.01644 -0.03981
F10 0.02903 0.00988 0.00377
F11 -0.01130 0.02405 0.02051
F12 0.05850 0.00912 0.13728
F13 -0.03109 0.00647 0.00151
F14 -0.03040 0.02933 -0.00365
F15 -0.05850 0.00913 -0.13729
F16 0.03157 0.00135 -0.00828
F17 0.03109 -0.00647 -0.00151
F18 0.01598 0.03522 0.08375
F19 -0.01598 0.03522 -0.08374
F20 0.03040 -0.02933 0.00365
F21 0.06297 0.01227 0.04144
F22 0.01130 0.02405 -0.02051
F23 0.01174 -0.01378 0.02526
F24 -0.06297 -0.01227 -0.04144
F25 0.00144 0.01644 0.03981
F26 -0.01174 0.01378 -0.02526
F27 -0.03158 0.00135 0.00828
F28 -0.00441 -0.01116 0.00740
F29 0.00440 -0.01115 -0.00741
F30 0.00144 -0.01645 0.03982
F31 -0.02901 0.00989 -0.00377
F32 0.00441 0.01116 -0.00740
F33 0.03158 -0.00135 -0.00828
F34 0.05850 -0.00913 0.13729
F35 -0.03040 -0.02933 -0.00364
F36 -0.03109 -0.00645 0.00151
F37 -0.05850 -0.00912 -0.13728
F38 -0.01130 -0.02405 0.02051
F39 0.03040 0.02933 0.00364
F40 0.01598 -0.03522 0.08374
F41 -0.01598 -0.03522 -0.08375
F42 0.03109 0.00645 -0.00151
F43 0.06297 -0.01227 0.04144
F44 -0.03157 -0.00135 0.00828
Mg1 0.00000 0.00000 0.00000
Mg2 0.00000 -0.02566 0.00000
Mg3 0.00000 0.00000 0.00000
Mg4 0.00000 0.02566 0.00000
Sc1 0.06113 -0.03932 0.10288
Sc2 -0.06113 -0.03931 -0.10289
Sc3 0.06113 0.03931 0.10289
Sc4 -0.06113 0.03932 -0.10288
In1 0.03636 0.01366 0.02231
In2 -0.03636 -0.01366 -0.02231
In3 0.03637 -0.01366 0.02231
In4 -0.03637 0.01366 -0.02231
Sm1 -0.07815 0.01799 -0.05609
Sm2 0.07816 0.01798 0.05609
Sm3 -0.07816 -0.01798 -0.05609
Sm4 0.07815 -0.01799 0.05609

strain xz -2%
stress 0.3362 0.2688 -0.8082 0.0000 -1.0424 0.0000
ε∞ 2.301849 2.322342 2.346941 0.000000 -0.000438 0.000000
F1 -0.01051 -0.01522 -0.02130
F2 0.05744 -0.01173 0.03962
F3 -0.03275 0.01365 -0.00380
F4 0.01051 0.01522 0.02130
F5 -0.00481 0.02524 0.02014
F6 0.03273 0.01366 0.00380
F7 0.00194 -0.01661 0.04453
F8 0.00477 -0.00708 -0.00740
F9 0.00194 0.01661 0.04454
F10 -0.03273 -0.01366 -0.00380
F11 0.00481 -0.02524 -0.02014
F12 -0.07895 -0.01310 -0.14903
F13 0.02718 -0.00813 -0.00165
F14 0.02759 -0.02550 0.00408
F15 0.07895 -0.01310 0.14903
F16 -0.03390 -0.00487 0.00945
F17 -0.02718 0.00813 0.00165
F18 -0.01849 -0.03676 -0.09000
F19 0.01849 -0.03676 0.09000
F20 -0.02759 0.02550 -0.00408
F21 -0.05744 -0.01173 -0.03962
F22 -0.00481 -0.02525 0.02014
F23 -0.01051 0.01522 -0.02129
F24 0.05744 0.01173 0.03962
F25 -0.00194 -0.01661 -0.04454
F26 0.01051 -0.01522 0.02129
F27 0.03390 -0.00488 -0.00945
F28 0.00476 0.00708 -0.00740
F29 -0.00477 0.00708 0.00740
F30 -0.00194 0.01661 -0.04453
F31 0.03275 -0.01365 0.00380
F32 -0.00476 -0.00708 0.00740
F33 -0.03390 0.00488 0.00945
F34 -0.07895 0.01310 -0.14903
F35 0.02760 0.02550 0.00408
F36 0.02718 0.00813 -0.00165
F37 0.07895 0.01310 0.14903
F38 0.00481 0.02525 -0.02014
F39 -0.02760 -0.02550 -0.00408
F40 -0.01849 0.03676 -0.09000
F41 0.01849 0.03676 0.09000
F42 -0.02718 -0.00813 0.00165
F43 -0.05744 0.01173 -0.03962
F44 0.03390 0.00487 -0.00945
Mg1 0.00000 0.00000 0.00000
Mg2 0.00000 0.02582 0.00000
Mg3 0.00000 0.00000 0.00000
Mg4 0.00000 -0.02582 0.00000
Sc1 -0.07346 0.04004 -0.13288
Sc2 0.07345 0.04004 0.13287
Sc3 -0.07345 -0.04004 -0.13287
Sc4 0.07346 -0.04004 0.13288
In1 -0.02956 -0.01299 -0.02614
In2 0.02956 0.01299 0.02614
In3 -0.02956 0.01299 -0.02614
In4 0.02956 -0.01299 0.02614
Sm1 0.07169 -0.01969 0.05281
Sm2 -0.07168 -0.01969 -0.05281
Sm3 0.07168 0.01969 0.05281
Sm4 -0.07169 0.01969 -0.05281

strain xy +2%
stress -0.0573 -0.0653 -0.0197 -0.1349 0.0070 1.2619
ε∞ 2.302872 2.321022 2.349512 0.002529 0.002729 0.002035
F1 0.00078 0.00377 0.03028
F2 -0.00160 -0.01531 0.00851
F3 -0.03074 0.00578 -0.01712
F4 -0.00078 -0.00377 -0.03028
F5 0.00351 0.00957 -0.02126
F6 -0.02240 -0.00322 -0.01661
F7 0.01836 0.01045 0.03268
F8 -0.02593 0.04572 0.00687
F9 -0.01744 0.00997 -0.02708
F10 0.02240 0.00322 0.01661
F11 -0.00351 -0.00957 0.02126
F12 0.02516 0.02041 0.02086
F13 0.01145 -0.01198 -0.00149
F14 -0.07448 0.00787 0.04542
F15 0.03146 -0.02000 0.02328
F16 0.00917 0.05695 0.01244
F17 -0.01145 0.01198 0.00149
F18 0.04037 0.00185 0.02899
F19 0.03790 -0.00348 0.02734
F20 0.07448 -0.00787 -0.04542
F21 -0.00338 0.01402 0.00793
F22 -0.00032 0.00634 0.02090
F23 0.00000 0.00458 -0.02775
F24 0.00338 -0.01402 -0.00793
F25 0.01744 -0.00997 0.02708
F26 0.00000 -0.00458 0.02775
F27 0.00696 -0.06144 0.01654
F28 0.02703 0.03348 -0.00791
F29 0.02593 -0.04572 -0.00687
F30 -0.01836 -0.01045 -0.03268
F31 0.03074 -0.00578 0.01712
F32 -0.02703 -0.03348 0.00791
F33 -0.00696 0.06144 -0.01654
F34 -0.03146 0.02000 -0.02328
F35 0.07517 -0.00171 -0.04467
F36 -0.01002 -0.00482 0.00140
F37 -0.02516 -0.02041 -0.02086
F38 0.00032 -0.00634 -0.02090
F39 -0.07517 0.00171 0.04467
F40 -0.03790 0.00348 -0.02734
F41 -0.04037 -0.00185 -0.02899
F42 0.01002 0.00482 -0.00140
F43 0.00160 0.01531 -0.00851
F44 -0.00917 -0.05695 -0.01244
Mg1 0.00000 0.00000 0.00000
Mg2 0.00641 -0.00260 -0.04225
Mg3 0.00000 0.00000 0.00000
Mg4 -0.00641 0.00260 0.04225
Sc1 0.02521 -0.00537 -0.03515
Sc2 0.03632 -0.00115 -0.03282
Sc3 -0.03632 0.00115 0.03282
Sc4 -0.02521 0.00537 0.03515
In1 -0.08621 0.12308 0.03727
In2 0.08621 -0.12308 -0.03727
In3 0.09115 0.10271 -0.03711
In4 -0.09115 -0.10271 0.03711
Sm1 -0.02698 -0.13668 0.04342
Sm2 -0.03903 0.15230 0.03374
Sm3 0.03903 -0.15230 -0.03374
Sm4 0.02698 0.13668 -0.04342

strain xy -2%
stress -0.0573 -0.0653 -0.0197 0.1349 0.0070 -1.2619
ε∞ 2.302871 2.321021 2.349512 -0.002522 0.002731 -0.001985
F1 0.00000 -0.00457 -0.02774
F2 0.00338 0.01402 -0.00793
F3 0.02241 -0.00321 0.01660
F4 0.00000 0.00457 0.02774
F5 -0.00033 -0.00633 0.02090
F6 0.03075 0.00578 0.01712
F7 -0.01744 -0.00997 -0.02708
F8 0.02703 -0.03347 -0.00791
F9 0.01836 -0.01045 0.03268
F10 -0.03075 -0.00578 -0.01712
F11 0.00033 0.00633 -0.02090
F12 -0.03146 -0.02000 -0.02328
F13 -0.01003 0.00482 0.00140
F14 0.07517 0.00172 -0.04467
F15 -0.02516 0.02041 -0.02085
F16 -0.00696 -0.06144 -0.01654
F17 0.01003 -0.00482 -0.00140
F18 -0.03790 -0.00348 -0.02733
F19 -0.04036 0.00185 -0.02899
F20 -0.07517 -0.00172 0.04467
F21 0.00160 -0.01531 -0.00851
F22 0.00350 -0.00957 -0.02126
F23 0.00078 -0.00377 0.03028
F24 -0.00160 0.01531 0.00851
F25 -0.01836 0.01045 -0.03268
F26 -0.00078 0.00377 -0.03028
F27 -0.00917 0.05695 -0.01244
F28 -0.02593 -0.04571 0.00687
F29 -0.02703 0.03347 0.00791
F30 0.01744 0.00997 0.02708
F31 -0.02241 0.00321 -0.01660
F32 0.02593 0.04571 -0.00687
F33 0.00917 -0.05695 0.01244
F34 0.02516 -0.02041 0.02085
F35 -0.07448 -0.00787 0.04542
F36 0.01144 0.01198 -0.00149
F37 0.03146 0.02000 0.02328
F38 -0.00350 0.00957 0.02126
F39 0.07448 0.00787 -0.04542
F40 0.04036 -0.00185 0.02899
F41 0.03790 0.00348 0.02733
F42 -0.01144 -0.01198 0.00149
F43 -0.00338 -0.01402 0.00793
F44 0.00696 0.06144 0.01654
Mg1 0.00000 0.00000 0.00000
Mg2 -0.00641 -0.00260 0.04225
Mg3 0.00000 0.00000 0.00000
Mg4 0.00641 0.00260 -0.04225
Sc1 -0.03630 -0.00114 0.03283
Sc2 -0.02521 -0.00538 0.03515
Sc3 0.02521 0.00538 -0.03515
Sc4 0.03630 0.00114 -0.03283
In1 0.09114 -0.10271 -0.03712
In2 -0.09114 0.10271 0.03712
In3 -0.08623 -0.12309 0.03726
In4 0.08623 0.12309 -0.03726
Sm1 0.03903 0.15230 -0.03375
Sm2 0.02697 -0.13668 -0.04342
Sm3 -0.02697 0.13668 0.04342
Sm4 -0.03903 -0.15230 0.03375
```

For the strain xx, ε∞ xx has the slope (2.300844 − 2.304835)/0.02 = -0.1996. The slope of the inverse is −ε∞⁻¹ (slope) ε∞⁻¹. Here and for the indices, ε∞ is the unstrained one of the permittivity's run, from a mesh of 3×2×2, whose xx, yy, zz, yz, xz and xy are 2.3028, 2.3210, 2.3494, 0.0000, 0.0028, 0.0000. With the light's pairs xx, yy, zz, yz, xz and xy as rows and the strains as columns, and averaged over the symmetry, p with the atoms held is:

```
 0.038   0.036   0.056   0.000  -0.010   0.000
 0.046   0.056   0.057   0.000   0.011   0.000
 0.083   0.070  -0.031   0.000  -0.024   0.000
 0.000   0.000   0.000  -0.080   0.000  -0.023
-0.004   0.011  -0.009   0.000  -0.030   0.000
 0.000   0.000   0.000  -0.022   0.000  -0.019
```

The strain's forces shift the atoms by the inverse of the force constants times those forces, and the Raman tensors turn the shifts into a further change of ε∞, 4π/V times their product. That adds:

```
 0.054   0.068   0.072   0.000   0.009   0.000
 0.071   0.037   0.102   0.000   0.014   0.000
 0.061   0.048   0.058   0.000   0.029   0.000
 0.000   0.000   0.000  -0.004   0.000  -0.018
 0.004   0.008   0.018   0.000  -0.007   0.000
 0.000   0.000   0.000   0.001   0.000  -0.004
```

So the whole tensor is:

```
 0.091   0.105   0.128   0.000  -0.001   0.000
 0.117   0.093   0.159   0.000   0.025   0.000
 0.144   0.118   0.027   0.000   0.006   0.000
 0.000   0.000   0.000  -0.083   0.000  -0.041
 0.000   0.020   0.010   0.000  -0.037   0.000
 0.000   0.000   0.000  -0.021   0.000  -0.023
```

The strain xx was repeated from a mesh of 4×3×2, which returned these values of ε∞ for its two senses:

```
2.300915 2.318836 2.345290 0.000000 0.002929 0.000000
2.304906 2.323751 2.354421 0.000000 0.002514 0.000000
```

Its largest entry is p₂₃ = 0.159. The entries with the atoms held miss the crystal's symmetry by up to 0.0000, the tests of the frequencies move the ions' part by up to 0.0001, and the Raman tensors' error by up to 0.0037. That repeat moves its column by up to 0.0001. In quadrature, and rounded up, that is ±0.004. The cutoff and the size of the strains weren't tested.

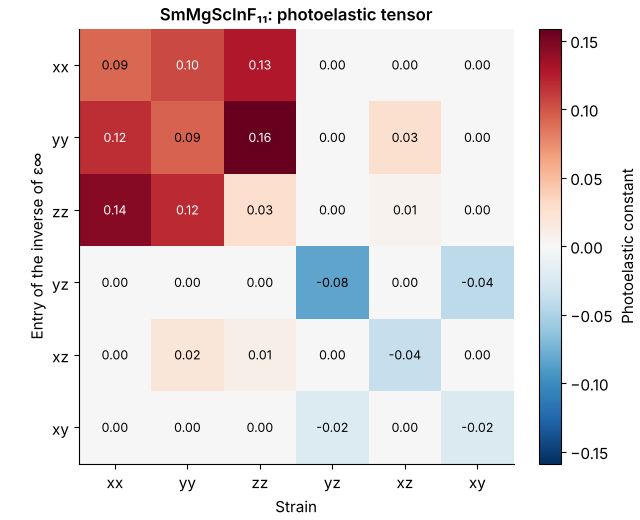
The photoelastic constants of polymorph F1 of SmMgScInF11, with the atoms free: the change of each entry of the inverse of ε∞ for each strain.

The same stresses and forces give the elastic constants in GPa, with the atoms free:

```
152.5   75.0   28.7    0.0  -27.5    0.0
 75.0  187.6   20.6    0.0  -20.5    0.0
 28.7   20.6  221.7    0.0   25.5    0.0
  0.0    0.0    0.0   23.2    0.0   -7.8
-27.5  -20.5   25.5    0.0   37.5    0.0
  0.0    0.0    0.0   -7.8    0.0   44.5
```

Their inverse gives the strains for a pressure of 1 GPa as -0.4886, -0.3385, -0.3186, 0.0000, -0.3275, 0.0000%. Through p, ε∞ then changes by 0.00638, 0.00794 and 0.00667 along x, y and z, and over 2n that is 0.00210, 0.00261 and 0.00218 in the index for each GPa.

Sound bends light in proportion to n⁶p²/ρv³. The density ρ is 4673 kg/m³, and the speed v of a compression along each axis, taken as √(C/ρ) with that axis's own constant, is 5712, 6337 and 6888 m/s. With the light's polarisation as rows and the sound's direction as columns, the figures in 10⁻¹⁵ s³/kg are:

```
0.12  0.11  0.13
0.20  0.09  0.21
0.31  0.15  0.01
```

That leaves out the coupling to shear waves along an axis of low symmetry.

The error bars are numerical, and rounded up. They leave out the functional's own error, which is usually the larger, and all effects of temperature.

These are this log's own runs. The modes and the unstrained crystal's tensors are from those of the earlier logs, whose wall times name their builds.

```
Our DFT code, r²SCAN+rVV10, the stress and forces of a strained cell: 60 atoms (C2/c at rest), 4×3×2 k-points, 500 eV, 7 s (median of 12 runs) on one NVIDIA H100 GPU
Our DFT code, r²SCAN, ε∞ of a strained cell: 60 atoms (C2/c at rest), 3×2×2 k-points, 500 eV, 80 s (median of 12 runs) on one NVIDIA H100 GPU
Our DFT code, r²SCAN, ε∞ of a strained cell, from a finer mesh: 60 atoms (C2/c at rest), 4×3×2 k-points, 500 eV, 139 s (median of 2 runs) on one NVIDIA H100 GPU
```
